# The search for the structures of MnSn4HN3

The nominal charges in MnSn4HN3 are Mn +2, Sn +2, H -1 and N -3. A search relaxed 41817 starts, in cells of up to 54 atoms, and found 4719 distinct states, numbered from the lowest. These energies come from a learned interatomic potential, not from DFT, and are for static structures at zero pressure. They are in meV per atom above the lowest state. A structure is given by its space group, its conventional cell in Å and degrees, and one atom of each site, with its Wyckoff position and fractional coordinates. Wave vectors and meshes refer to the primitive cell that was calculated, which isn't always the one printed. An atom's neighbours are those within 1.2 times the distance of its nearest, with each distance scaled by the two atoms' covalent radii, and any within the sum of those radii.

## The course of the search

Of the states, 5 lie within 5 meV/atom of the lowest, 50 within 10, 498 within 25, 1178 within 50 and 2866 within 100. After the first search, 3 more lineages each began from starts of their own, and then all were merged. Before the merger the first search ended at 0.0 meV/atom, and the others at +43.2, +22.8 and +5.7. No start reached the lowest state directly: it came from changing or reordering another, so a lower state may well exist. Within 50 meV/atom of it, starts reached 1174 states, 806 of them only once and 98 twice. By the Chao1 estimate about 3277 more in that range were missed.

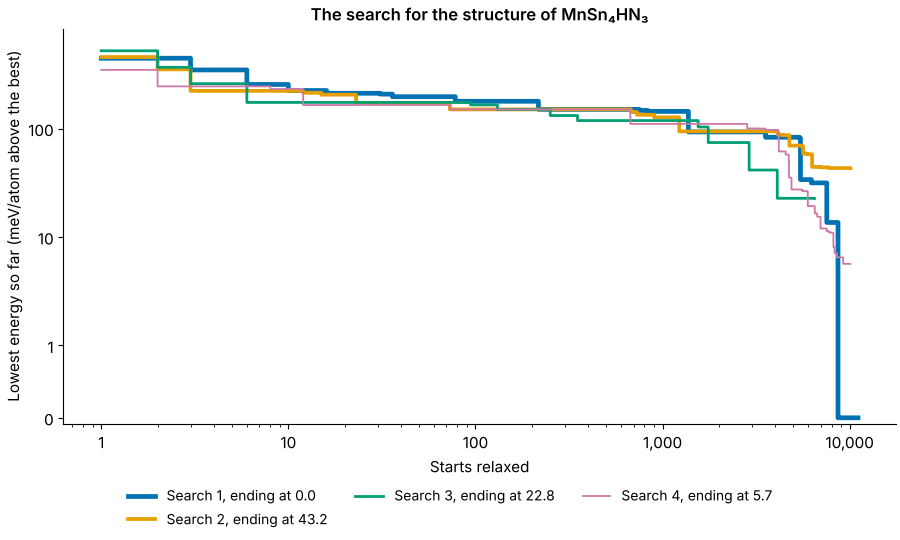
The lowest energy against the number of starts in 4 independent searches, which ended at 0.0, 43.2, 22.8 and 5.7 meV/atom above the lowest state. They were then merged, and 3,960 more starts, not shown, found nothing lower. The energy axis is linear up to 1 meV/atom and logarithmic above.

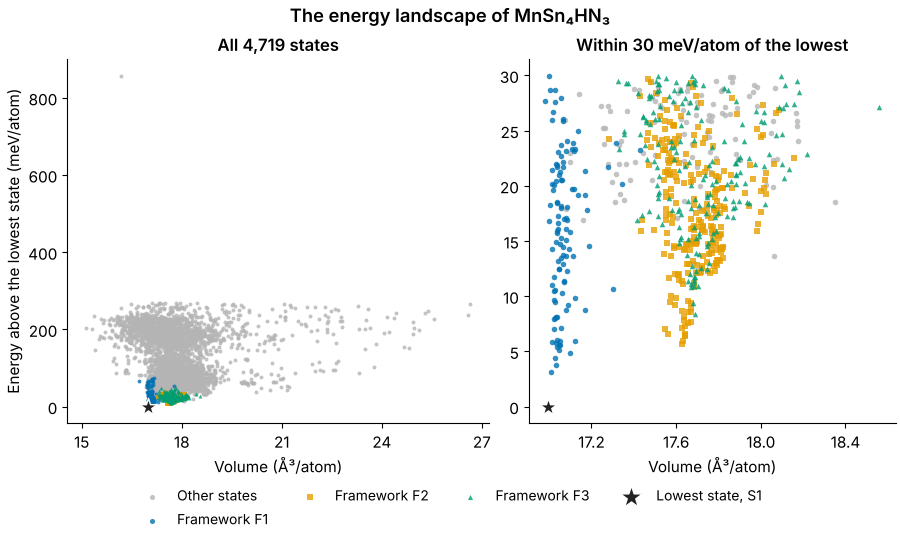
The energy and volume of the 4,719 states that the search relaxed fully, of which 654 lie within 30 meV/atom of the lowest. The lowest, S1, has space group Pm and 17.00 Å³/atom. Only the lower starts were followed to the end, so high states are under-counted. A framework's colour marks any state that loosely matches its geometry, in a cell of any size.

## The low-lying structures

S1, with 9 atoms in the cell that was calculated:
Pm; a 4.839, b 3.375, c 9.660, α 90.0, β 104.2, γ 90.0
Mn 1a 0.008 0.000 0.944
Sn 1b 0.572 0.500 0.145
Sn 1b 0.387 0.500 0.756
Sn 1a 0.854 0.000 0.580
Sn 1b 0.368 0.500 0.402
H 1a 0.982 0.000 0.214
N 1a 0.662 0.000 0.763
N 1a 0.824 0.000 0.121
N 1b 0.271 0.500 0.952
Mn has 4 N at 2.10–2.11 Å; Sn has 0 to 3 N at 2.06–2.19 Å; H–N contacts of 1.03 Å.
Volume 17.00 Å³/atom. Energy 0.0 meV/atom.
By those neighbours, the Mn polyhedra share corners with one another and form chains; the Sn polyhedra share corners with one another and form isolated groups and chains. All the bonds between cations and anions together form isolated groups and sheets.

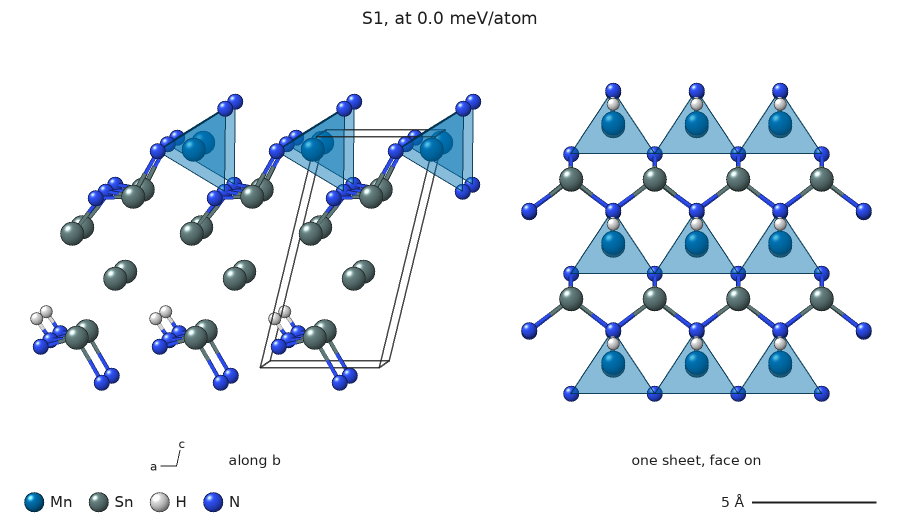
S1, at 0.0 meV/atom, seen along b (left) and as one sheet, face on (right), with its conventional cell outlined. Polyhedra are drawn round Mn.

S2, with 54 atoms in the cell that was calculated:
P1; a 4.831, b 13.986, c 14.027, α 92.9, β 99.6, γ 99.5
Mn 0.603 0.701 0.038
Mn 0.015 0.031 0.531
Mn 0.017 0.867 0.696
Mn 0.013 0.197 0.365
Mn 0.024 0.532 0.036
Mn 0.014 0.362 0.197
Sn 0.011 0.699 0.866
Sn 0.454 0.013 0.346
Sn 0.156 0.872 0.056
Sn 0.682 0.885 0.219
Sn 0.454 0.346 0.014
Sn 0.636 0.042 0.708
Sn 0.174 0.215 0.714
Sn 0.665 0.220 0.884
Sn 0.450 0.179 0.181
Sn 0.636 0.880 0.879
Sn 0.172 0.049 0.879
Sn 0.637 0.042 0.056
Sn 0.460 0.510 0.847
Sn 0.632 0.208 0.541
Sn 0.178 0.382 0.548
Sn 0.677 0.383 0.717
Sn 0.452 0.847 0.513
Sn 0.637 0.540 0.209
Sn 0.175 0.713 0.208
Sn 0.648 0.719 0.382
Sn 0.449 0.676 0.674
Sn 0.631 0.374 0.375
Sn 0.168 0.546 0.377
Sn 0.681 0.548 0.548
H 0.042 0.062 0.231
H 0.048 0.400 0.898
H 0.042 0.227 0.061
H 0.036 0.565 0.734
H 0.043 0.896 0.396
H 0.043 0.730 0.563
N 0.350 0.787 0.952
N 0.201 0.109 0.277
N 0.763 0.611 0.942
N 0.359 0.121 0.621
N 0.211 0.445 0.945
N 0.751 0.943 0.610
N 0.358 0.955 0.787
N 0.199 0.274 0.108
N 0.750 0.774 0.776
N 0.356 0.287 0.454
N 0.201 0.611 0.778
N 0.752 0.110 0.444
N 0.370 0.619 0.124
N 0.201 0.943 0.443
N 0.754 0.442 0.110
N 0.357 0.452 0.287
N 0.204 0.776 0.610
N 0.752 0.276 0.277
Mn has 3 or 4 N at 2.05–2.16 Å; Sn has 0 to 4 N at 2.04–2.25 Å; H–N contacts of 1.03 Å.
Volume 17.01 Å³/atom. Energy +3.1 meV/atom.
By those neighbours, the Mn polyhedra share corners with one another and form chains; the Sn polyhedra share corners with one another and form isolated groups and sheets. All the bonds between cations and anions together form isolated groups and sheets.

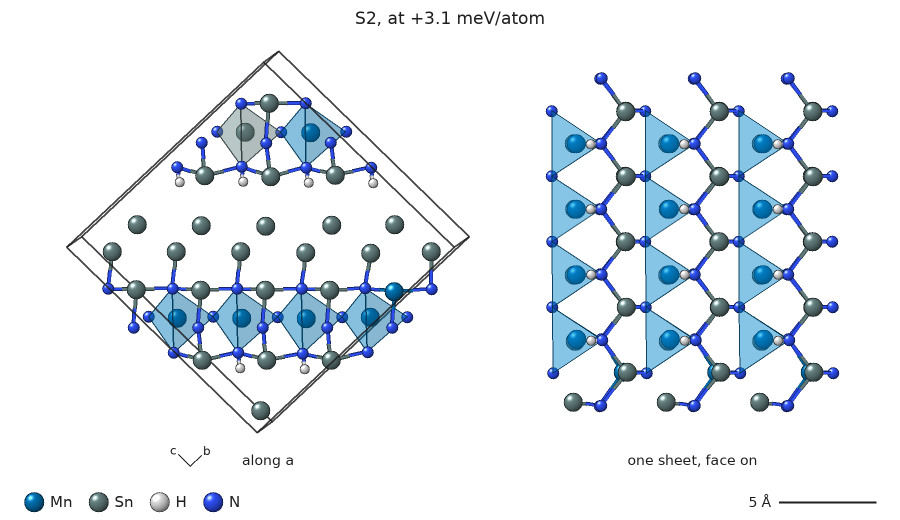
S2, at +3.1 meV/atom, seen along a (left) and as one sheet, face on (right), with its conventional cell outlined. Polyhedra are drawn round Mn and Sn where four to nine neighbours enclose it.

S3, with 54 atoms in the cell that was calculated:
P1; a 8.325, b 10.229, c 11.796, α 90.2, β 90.5, γ 113.7
Mn 0.677 0.058 0.345
Mn 0.014 0.057 0.012
Mn 0.348 0.057 0.179
Mn 0.685 0.059 0.845
Mn 0.756 0.225 0.604
Mn 0.353 0.058 0.679
Sn 0.924 0.855 0.248
Sn 0.783 0.245 0.087
Sn 0.525 0.424 0.189
Sn 0.917 0.594 0.147
Sn 0.261 0.852 0.415
Sn 0.116 0.245 0.251
Sn 0.862 0.417 0.362
Sn 0.250 0.598 0.294
Sn 0.593 0.856 0.082
Sn 0.453 0.245 0.421
Sn 0.191 0.424 0.019
Sn 0.561 0.591 0.467
Sn 0.920 0.846 0.752
Sn 0.516 0.418 0.685
Sn 0.906 0.589 0.636
Sn 0.008 0.057 0.515
Sn 0.263 0.858 0.916
Sn 0.119 0.251 0.756
Sn 0.859 0.421 0.855
Sn 0.248 0.602 0.805
Sn 0.588 0.848 0.584
Sn 0.453 0.247 0.920
Sn 0.171 0.426 0.520
Sn 0.577 0.599 0.967
H 0.600 0.789 0.291
H 0.930 0.791 0.463
H 0.268 0.789 0.124
H 0.599 0.789 0.793
H 0.937 0.788 0.959
H 0.267 0.789 0.625
N 0.523 0.238 0.095
N 0.684 0.881 0.254
N 0.758 0.049 0.014
N 0.855 0.235 0.260
N 0.016 0.882 0.424
N 0.090 0.047 0.182
N 0.179 0.231 0.430
N 0.352 0.882 0.087
N 0.421 0.047 0.349
N 0.515 0.237 0.592
N 0.684 0.880 0.754
N 0.757 0.044 0.515
N 0.863 0.239 0.764
N 0.019 0.880 0.920
N 0.087 0.044 0.681
N 0.192 0.236 0.928
N 0.352 0.881 0.587
N 0.426 0.050 0.848
Mn has 3 or 4 N at 2.06–2.16 Å; Sn has 0 to 4 N at 2.04–2.28 Å; H–N contacts of 1.03 Å.
Volume 17.03 Å³/atom. Energy +3.8 meV/atom.
By those neighbours, the Mn polyhedra share corners with one another and form chains; the Sn polyhedra share corners with one another and form isolated groups and sheets. All the bonds between cations and anions together form isolated groups and sheets.

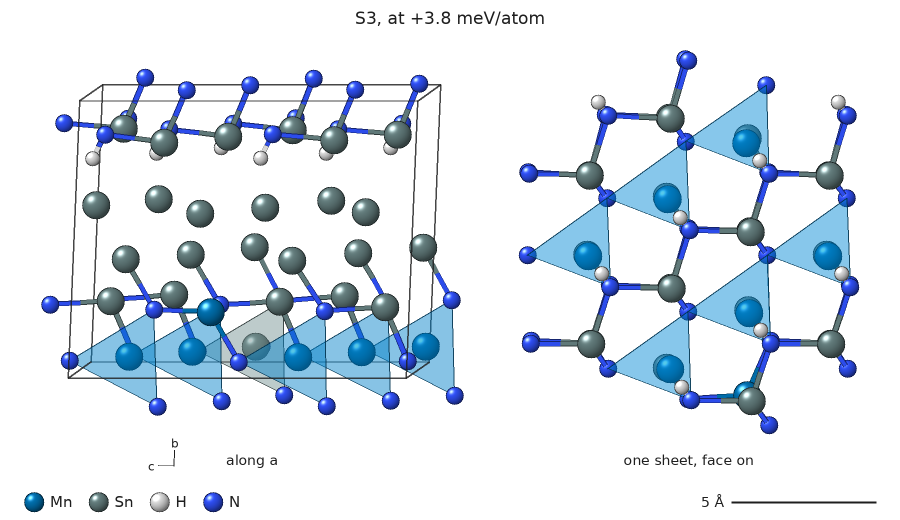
S3, at +3.8 meV/atom, seen along a (left) and as one sheet, face on (right), with its conventional cell outlined. Polyhedra are drawn round Mn and Sn where four to nine neighbours enclose it.

S4, with 54 atoms in the cell that was calculated:
P1; a 8.317, b 10.229, c 11.804, α 90.3, β 90.5, γ 113.7
Mn 0.674 0.055 0.417
Mn 0.016 0.061 0.086
Mn 0.345 0.057 0.253
Mn 0.679 0.060 0.918
Mn 0.088 0.225 0.846
Mn 0.347 0.056 0.757
Sn 0.922 0.854 0.320
Sn 0.114 0.245 0.327
Sn 0.857 0.422 0.429
Sn 0.243 0.591 0.382
Sn 0.258 0.852 0.491
Sn 0.449 0.244 0.494
Sn 0.194 0.427 0.608
Sn 0.581 0.595 0.534
Sn 0.593 0.859 0.154
Sn 0.780 0.249 0.662
Sn 0.525 0.426 0.262
Sn 0.888 0.593 0.710
Sn 0.918 0.850 0.826
Sn 0.844 0.419 0.925
Sn 0.238 0.593 0.880
Sn 0.009 0.056 0.591
Sn 0.256 0.854 0.991
Sn 0.447 0.244 0.996
Sn 0.190 0.423 0.094
Sn 0.577 0.601 0.044
Sn 0.583 0.844 0.658
Sn 0.782 0.247 0.162
Sn 0.502 0.415 0.759
Sn 0.914 0.596 0.206
H 0.597 0.787 0.362
H 0.927 0.792 0.535
H 0.268 0.787 0.200
H 0.596 0.789 0.868
H 0.931 0.791 0.033
H 0.262 0.787 0.700
N 0.851 0.235 0.336
N 0.682 0.880 0.326
N 0.758 0.052 0.087
N 0.180 0.231 0.506
N 0.013 0.883 0.497
N 0.088 0.048 0.257
N 0.515 0.232 0.667
N 0.349 0.880 0.162
N 0.419 0.046 0.424
N 0.847 0.238 0.832
N 0.679 0.880 0.828
N 0.754 0.043 0.590
N 0.193 0.240 0.006
N 0.016 0.882 0.994
N 0.085 0.044 0.755
N 0.521 0.237 0.171
N 0.348 0.879 0.662
N 0.420 0.047 0.924
Mn has 3 or 4 N at 2.06–2.16 Å; Sn has 0 to 4 N at 2.04–2.30 Å; H–N contacts of 1.03 Å.
Volume 17.03 Å³/atom. Energy +4.4 meV/atom.
By those neighbours, the Mn polyhedra share corners with one another and form chains; the Sn polyhedra share corners with one another and form isolated groups and sheets. All the bonds between cations and anions together form isolated groups and sheets.

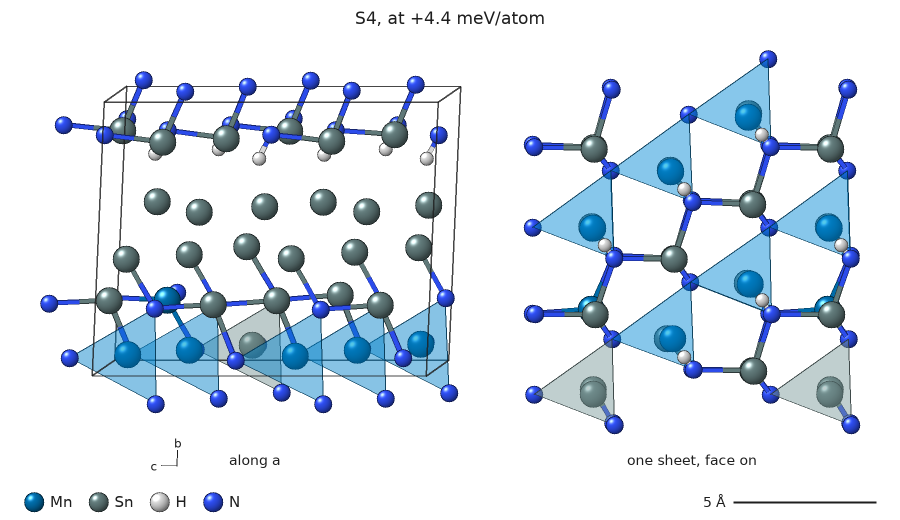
S4, at +4.4 meV/atom, seen along a (left) and as one sheet, face on (right), with its conventional cell outlined. Polyhedra are drawn round Mn and Sn where four to nine neighbours enclose it.

S5, with 54 atoms in the cell that was calculated:
Cm; a 19.290, b 20.312, c 4.851, α 90.0, β 103.7, γ 90.0
Mn 4b 0.222 0.083 0.010
Mn 4b 0.719 0.250 0.982
Mn 4b 0.718 0.082 0.973
Sn 4b 0.817 0.165 0.541
Sn 4b 0.629 0.665 0.374
Sn 4b 0.538 0.601 0.836
Sn 4b 0.446 0.668 0.338
Sn 4b 0.536 0.243 0.829
Sn 2a 0.825 0.000 0.519
Sn 2a 0.124 0.000 0.420
Sn 2a 0.975 0.000 0.139
Sn 4b 0.322 0.168 0.560
Sn 4b 0.625 0.166 0.358
Sn 4b 0.536 0.081 0.822
Sn 4b 0.448 0.170 0.338
Sn 2a 0.318 0.000 0.556
Sn 2a 0.626 0.000 0.354
Sn 2a 0.446 0.000 0.342
H 4b 0.851 0.082 0.947
H 4b 0.353 0.254 0.957
H 4b 0.356 0.083 0.962
N 4b 0.133 0.087 0.672
N 4b 0.806 0.082 0.786
N 4b 0.227 0.168 0.258
N 4b 0.629 0.250 0.632
N 4b 0.307 0.252 0.798
N 2a 0.218 0.000 0.270
N 4b 0.628 0.083 0.628
N 4b 0.309 0.084 0.809
N 4b 0.722 0.166 0.236
N 2a 0.723 0.000 0.235
Mn has 4 N at 2.08–2.12 Å; Sn has 0 to 3 N at 2.06–2.21 Å; H–N contacts of 1.03 Å.
Volume 17.10 Å³/atom. Energy +4.8 meV/atom.
By those neighbours, the Mn polyhedra share corners with one another and form chains; the Sn polyhedra share corners with one another and form isolated groups and chains. All the bonds between cations and anions together form isolated groups and sheets.

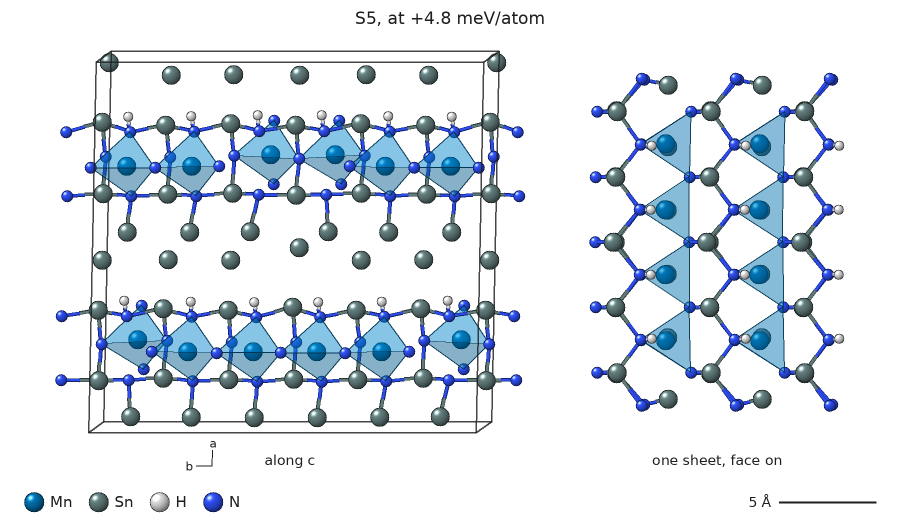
S5, at +4.8 meV/atom, seen along c (left) and as one sheet, face on (right), with its conventional cell outlined. Polyhedra are drawn round Mn.

S6, with 54 atoms in the cell that was calculated:
P1; a 5.909, b 9.702, c 16.638, α 81.2, β 89.3, γ 77.7
Mn 0.308 0.069 0.814
Mn 0.977 0.067 0.981
Mn 0.639 0.065 0.650
Mn 0.318 0.068 0.313
Mn 0.743 0.232 0.296
Mn 0.648 0.065 0.148
Sn 0.576 0.852 0.503
Sn 0.761 0.256 0.802
Sn 0.217 0.611 0.915
Sn 0.506 0.435 0.613
Sn 0.239 0.863 0.675
Sn 0.434 0.253 0.970
Sn 0.169 0.436 0.782
Sn 0.557 0.605 0.753
Sn 0.901 0.867 0.838
Sn 0.093 0.256 0.636
Sn 0.841 0.432 0.946
Sn 0.905 0.597 0.580
Sn 0.568 0.866 0.004
Sn 0.230 0.607 0.422
Sn 0.508 0.423 0.113
Sn 0.974 0.065 0.477
Sn 0.238 0.863 0.171
Sn 0.432 0.259 0.468
Sn 0.165 0.422 0.283
Sn 0.530 0.599 0.249
Sn 0.911 0.856 0.338
Sn 0.099 0.252 0.137
Sn 0.845 0.436 0.436
Sn 0.873 0.606 0.081
H 0.507 0.800 0.863
H 0.169 0.802 0.530
H 0.844 0.795 0.698
H 0.510 0.798 0.361
H 0.175 0.797 0.031
H 0.845 0.795 0.198
N 0.748 0.245 0.675
N 0.551 0.892 0.874
N 0.972 0.060 0.855
N 0.418 0.248 0.842
N 0.218 0.893 0.541
N 0.648 0.051 0.521
N 0.083 0.238 0.507
N 0.886 0.889 0.708
N 0.304 0.059 0.688
N 0.760 0.245 0.171
N 0.558 0.888 0.374
N 0.982 0.052 0.356
N 0.419 0.244 0.344
N 0.218 0.889 0.042
N 0.642 0.056 0.022
N 0.090 0.246 0.008
N 0.889 0.887 0.210
N 0.311 0.055 0.189
Mn has 3 or 4 N at 2.05–2.16 Å; Sn has 0 to 4 N at 2.04–2.29 Å; H–N contacts of 1.03 Å.
Volume 17.05 Å³/atom. Energy +5.1 meV/atom.
By those neighbours, the Mn polyhedra share corners with one another and form chains; the Sn polyhedra share corners with one another and form isolated groups and sheets. All the bonds between cations and anions together form isolated groups and sheets.

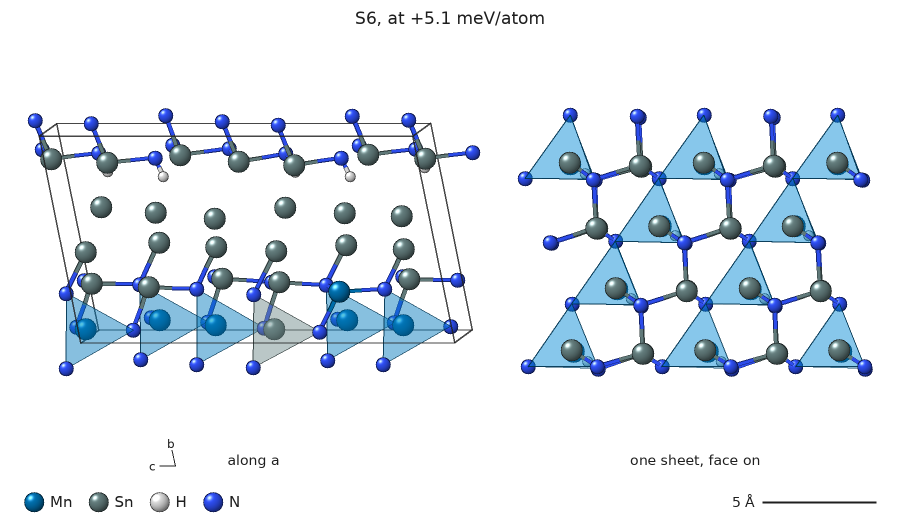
S6, at +5.1 meV/atom, seen along a (left) and as one sheet, face on (right), with its conventional cell outlined. Polyhedra are drawn round Mn and Sn where four to nine neighbours enclose it.

S7, with 27 atoms in the cell that was calculated:
P1; a 5.912, b 8.329, c 9.662, α 98.2, β 102.2, γ 90.0
Mn 0.318 0.627 0.935
Mn 0.414 0.928 0.762
Mn 0.638 0.297 0.937
Sn 0.577 0.008 0.147
Sn 0.762 0.603 0.742
Sn 0.203 0.845 0.405
Sn 0.516 0.212 0.579
Sn 0.967 0.962 0.933
Sn 0.235 0.344 0.140
Sn 0.179 0.564 0.572
Sn 0.557 0.478 0.401
Sn 0.904 0.677 0.147
Sn 0.099 0.275 0.747
Sn 0.815 0.903 0.567
Sn 0.901 0.176 0.396
H 0.507 0.725 0.208
H 0.167 0.054 0.198
H 0.841 0.396 0.205
N 0.757 0.350 0.761
N 0.553 0.749 0.116
N 0.977 0.716 0.948
N 0.427 0.679 0.756
N 0.216 0.079 0.107
N 0.645 0.043 0.948
N 0.079 0.019 0.759
N 0.887 0.420 0.113
N 0.306 0.377 0.947
Mn has 3 or 4 N at 2.07–2.17 Å; Sn has 0 to 4 N at 2.04–2.25 Å; H–N contacts of 1.03 Å.
Volume 17.04 Å³/atom. Energy +5.4 meV/atom.
By those neighbours, the Mn polyhedra share corners with one another and form chains; the Sn polyhedra share corners with one another and form isolated groups and sheets. All the bonds between cations and anions together form isolated groups and sheets.

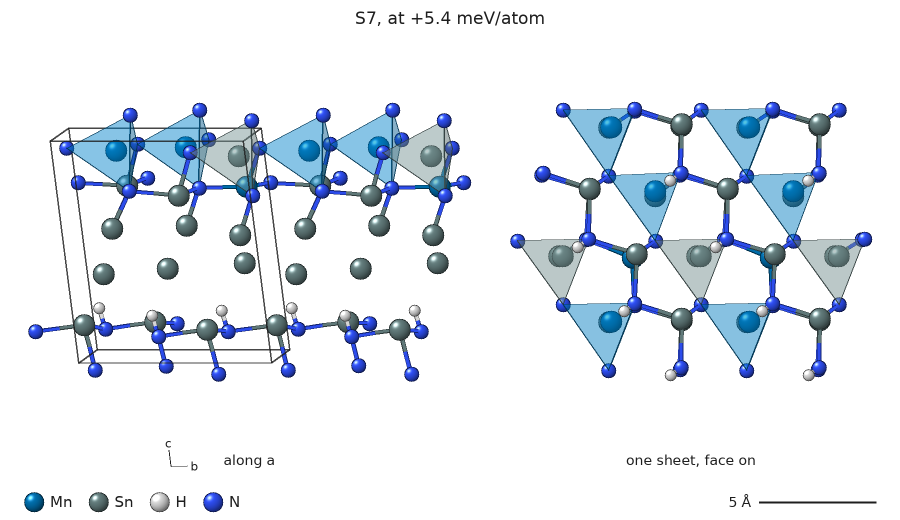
S7, at +5.4 meV/atom, seen along a (left) and as one sheet, face on (right), with its conventional cell outlined. Polyhedra are drawn round Mn and Sn where four to nine neighbours enclose it.

S8, with 36 atoms in the cell that was calculated:
P1; a 8.320, b 8.339, c 10.228, α 82.0, β 66.3, γ 70.8
Mn 0.238 0.234 0.058
Mn 0.486 0.479 0.058
Mn 0.794 0.342 0.224
Mn 0.988 0.987 0.056
Sn 0.441 0.877 0.854
Sn 0.506 0.124 0.246
Sn 0.564 0.705 0.429
Sn 0.402 0.042 0.594
Sn 0.694 0.131 0.852
Sn 0.814 0.967 0.418
Sn 0.651 0.291 0.589
Sn 0.740 0.726 0.059
Sn 0.949 0.377 0.850
Sn 0.007 0.617 0.250
Sn 0.070 0.225 0.423
Sn 0.920 0.553 0.594
Sn 0.201 0.625 0.845
Sn 0.250 0.874 0.245
Sn 0.332 0.480 0.417
Sn 0.136 0.811 0.598
H 0.542 0.564 0.788
H 0.793 0.808 0.795
H 0.040 0.068 0.788
H 0.294 0.310 0.788
N 0.525 0.854 0.233
N 0.438 0.619 0.880
N 0.498 0.227 0.047
N 0.769 0.102 0.235
N 0.689 0.867 0.885
N 0.747 0.481 0.046
N 0.028 0.361 0.239
N 0.936 0.125 0.880
N 0.996 0.727 0.044
N 0.272 0.614 0.233
N 0.190 0.370 0.879
N 0.246 0.979 0.046
Mn has 3 or 4 N at 2.06–2.16 Å; Sn has 0 to 4 N at 2.04–2.28 Å; H–N contacts of 1.03 Å.
Volume 17.05 Å³/atom. Energy +5.5 meV/atom.
By those neighbours, the Mn polyhedra share corners with one another and form chains; the Sn polyhedra share corners with one another and form isolated groups and sheets. All the bonds between cations and anions together form isolated groups and sheets.

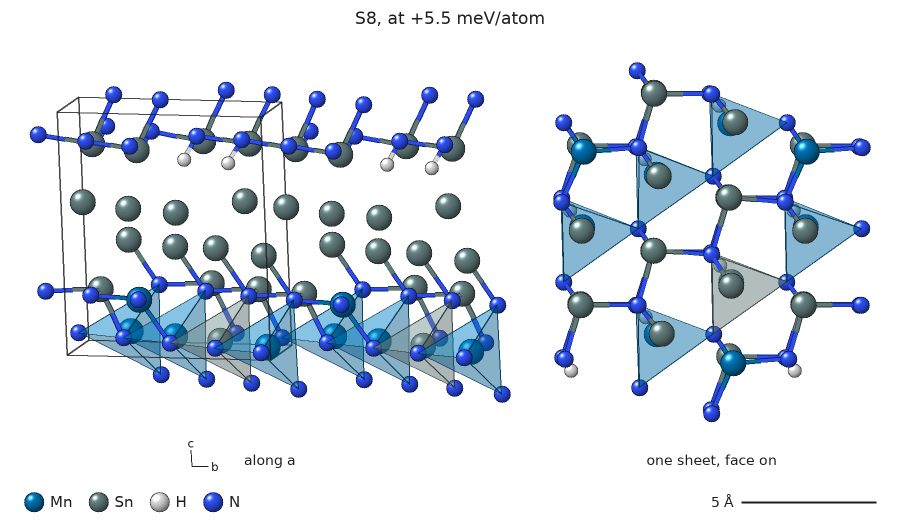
S8, at +5.5 meV/atom, seen along a (left) and as one sheet, face on (right), with its conventional cell outlined. Polyhedra are drawn round Mn and Sn where four to nine neighbours enclose it.

S9, with 36 atoms in the cell that was calculated:
P1; a 8.322, b 8.339, c 10.225, α 66.3, β 82.0, γ 70.8
Mn 0.909 0.450 0.776
Mn 0.517 0.503 0.942
Mn 0.269 0.260 0.942
Mn 0.018 0.011 0.944
Sn 0.772 0.750 0.941
Sn 0.125 0.544 0.154
Sn 0.284 0.432 0.577
Sn 0.946 0.584 0.412
Sn 0.874 0.297 0.151
Sn 0.631 0.242 0.755
Sn 0.023 0.174 0.580
Sn 0.698 0.337 0.406
Sn 0.624 0.051 0.150
Sn 0.375 0.993 0.754
Sn 0.780 0.916 0.571
Sn 0.438 0.103 0.402
Sn 0.372 0.801 0.144
Sn 0.134 0.738 0.750
Sn 0.545 0.681 0.585
Sn 0.224 0.844 0.405
H 0.436 0.457 0.210
H 0.188 0.202 0.210
H 0.939 0.954 0.215
H 0.694 0.698 0.207
N 0.149 0.476 0.761
N 0.378 0.559 0.118
N 0.772 0.499 0.954
N 0.889 0.215 0.765
N 0.129 0.307 0.119
N 0.525 0.244 0.955
N 0.643 0.966 0.767
N 0.881 0.056 0.122
N 0.272 0.000 0.952
N 0.391 0.726 0.767
N 0.636 0.804 0.116
N 0.019 0.746 0.955
Mn has 3 or 4 N at 2.06–2.16 Å; Sn has 0 to 4 N at 2.04–2.28 Å; H–N contacts of 1.03 Å.
Volume 17.05 Å³/atom. Energy +5.6 meV/atom.
By those neighbours, the Mn polyhedra share corners with one another and form chains; the Sn polyhedra share corners with one another and form isolated groups and sheets. All the bonds between cations and anions together form isolated groups and sheets.

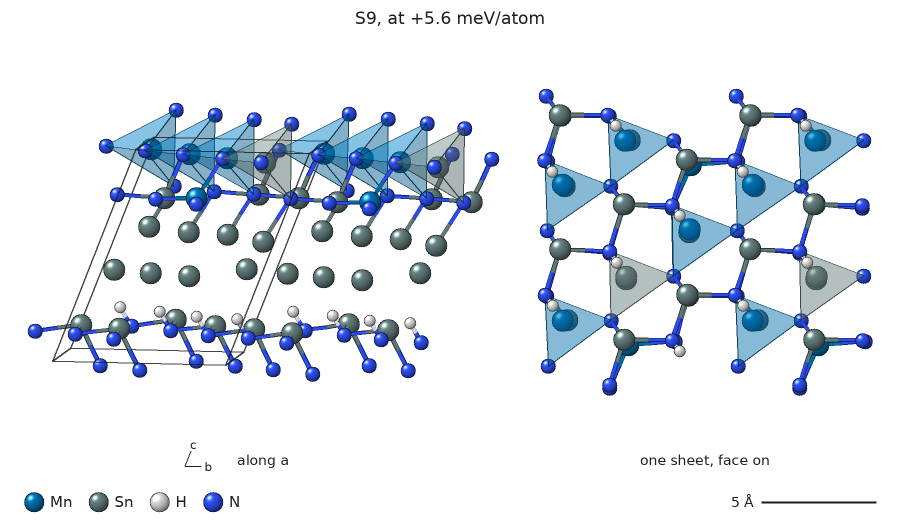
S9, at +5.6 meV/atom, seen along a (left) and as one sheet, face on (right), with its conventional cell outlined. Polyhedra are drawn round Mn and Sn where four to nine neighbours enclose it.

S10, with 54 atoms in the cell that was calculated:
P1; a 6.786, b 8.808, c 16.576, α 98.9, β 95.7, γ 101.1
Mn 0.642 0.980 0.504
Mn 0.745 0.943 0.045
Mn 0.964 0.314 0.506
Mn 0.909 0.607 0.061
Mn 0.127 0.812 0.675
Mn 0.806 0.650 0.510
Sn 0.714 0.894 0.868
Sn 0.791 0.806 0.327
Sn 0.640 0.817 0.694
Sn 0.498 0.180 0.865
Sn 0.099 0.290 0.135
Sn 0.135 0.159 0.323
Sn 0.468 0.143 0.691
Sn 0.298 0.645 0.508
Sn 0.833 0.505 0.872
Sn 0.968 0.478 0.331
Sn 0.808 0.488 0.697
Sn 0.131 0.978 0.502
Sn 0.147 0.825 0.849
Sn 0.235 0.927 0.021
Sn 0.315 0.797 0.325
Sn 0.473 0.311 0.506
Sn 0.042 0.215 0.865
Sn 0.604 0.296 0.136
Sn 0.633 0.154 0.328
Sn 0.971 0.150 0.691
Sn 0.382 0.559 0.871
Sn 0.434 0.643 0.143
Sn 0.470 0.479 0.330
Sn 0.302 0.486 0.695
H 0.487 0.935 0.145
H 0.304 0.218 0.007
H 0.181 0.461 0.017
H 0.039 0.891 0.144
H 0.803 0.225 0.006
H 0.542 0.464 0.017
N 0.472 0.860 0.089
N 0.676 0.020 0.636
N 0.848 0.855 0.460
N 0.008 0.359 0.638
N 0.306 0.175 0.061
N 0.182 0.190 0.462
N 0.347 0.687 0.637
N 0.154 0.498 0.076
N 0.012 0.525 0.465
N 0.992 0.852 0.082
N 0.174 0.027 0.631
N 0.344 0.854 0.465
N 0.508 0.352 0.637
N 0.806 0.189 0.062
N 0.674 0.190 0.462
N 0.835 0.686 0.641
N 0.616 0.503 0.076
N 0.509 0.524 0.468
Mn has 3 or 4 N at 2.05–2.13 Å; Sn has 0 to 4 N at 2.01–2.27 Å; H–N contacts of 1.03 Å.
Volume 17.63 Å³/atom. Energy +5.7 meV/atom.
By those neighbours, the Mn polyhedra share corners with one another and form isolated groups and chains; the Sn polyhedra share corners with one another and form isolated groups and sheets. All the bonds between cations and anions together form isolated groups and sheets.

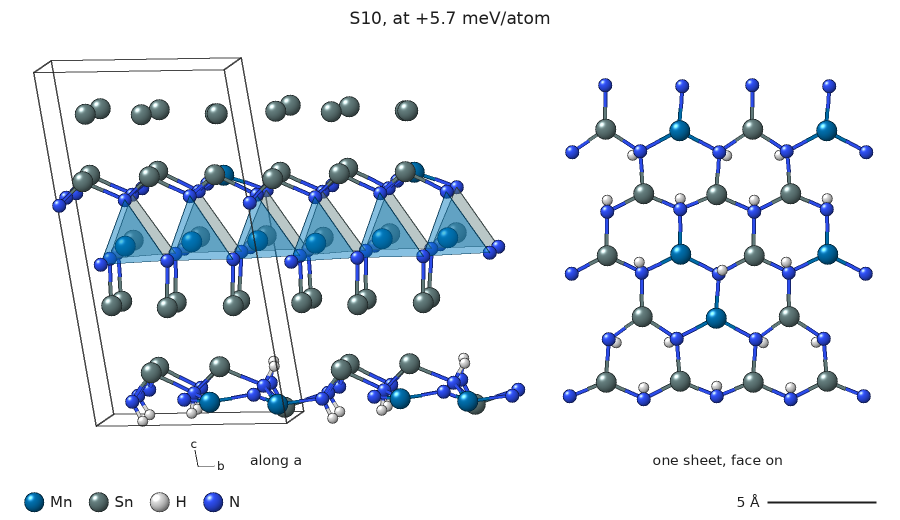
S10, at +5.7 meV/atom, seen along a (left) and as one sheet, face on (right), with its conventional cell outlined. Polyhedra are drawn round Mn and Sn where four to nine neighbours enclose it.

S11, with 27 atoms in the cell that was calculated:
P1; a 4.811, b 10.202, c 10.258, α 70.4, β 76.7, γ 89.9
Mn 0.990 0.021 0.945
Mn 0.994 0.349 0.942
Mn 0.576 0.572 0.769
Sn 0.983 0.686 0.942
Sn 0.425 0.116 0.148
Sn 0.610 0.918 0.749
Sn 0.138 0.793 0.577
Sn 0.621 0.019 0.408
Sn 0.428 0.447 0.151
Sn 0.611 0.247 0.758
Sn 0.147 0.144 0.580
Sn 0.633 0.373 0.409
Sn 0.421 0.782 0.159
Sn 0.152 0.480 0.586
Sn 0.673 0.694 0.407
H 0.015 0.929 0.211
H 0.017 0.264 0.213
H 0.006 0.595 0.207
N 0.324 0.746 0.768
N 0.178 0.959 0.120
N 0.722 0.845 0.957
N 0.332 0.077 0.766
N 0.178 0.293 0.121
N 0.726 0.181 0.956
N 0.341 0.407 0.766
N 0.173 0.627 0.117
N 0.734 0.517 0.955
Mn has 3 or 4 N at 2.05–2.16 Å; Sn has 0 to 4 N at 2.04–2.24 Å; H–N contacts of 1.03 Å.
Volume 17.03 Å³/atom. Energy +5.7 meV/atom.
By those neighbours, the Mn polyhedra share corners with one another and form chains; the Sn polyhedra share corners with one another and form isolated groups and sheets. All the bonds between cations and anions together form isolated groups and sheets.

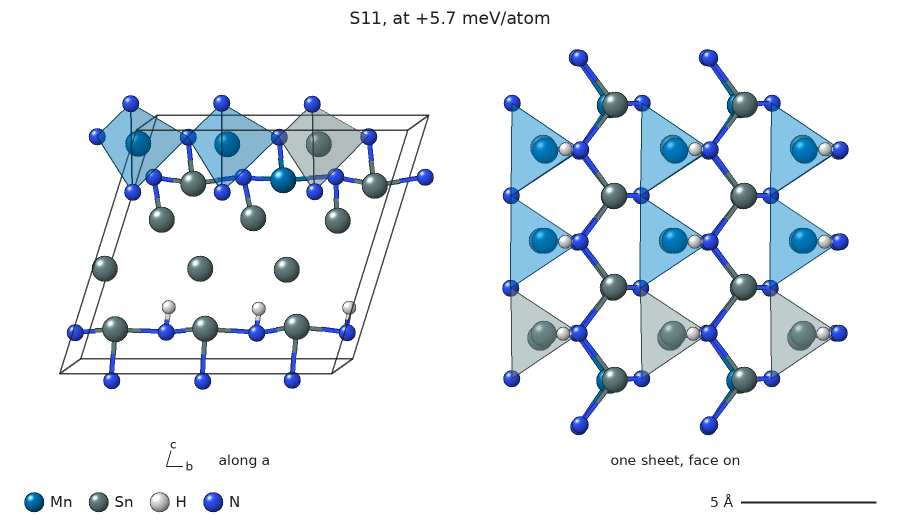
S11, at +5.7 meV/atom, seen along a (left) and as one sheet, face on (right), with its conventional cell outlined. Polyhedra are drawn round Mn and Sn where four to nine neighbours enclose it.

S12, with 54 atoms in the cell that was calculated:
P1; a 8.317, b 10.233, c 11.792, α 90.3, β 90.6, γ 113.7
Mn 0.235 0.061 0.674
Mn 0.572 0.062 0.350
Mn 0.900 0.061 0.514
Mn 0.237 0.056 0.179
Mn 0.650 0.228 0.596
Mn 0.909 0.053 0.014
Sn 0.482 0.859 0.578
Sn 0.676 0.250 0.089
Sn 0.414 0.421 0.192
Sn 0.448 0.595 0.471
Sn 0.820 0.853 0.747
Sn 0.007 0.243 0.252
Sn 0.751 0.420 0.361
Sn 0.798 0.590 0.633
Sn 0.147 0.856 0.416
Sn 0.337 0.244 0.421
Sn 0.085 0.423 0.024
Sn 0.138 0.593 0.797
Sn 0.476 0.846 0.086
Sn 0.410 0.421 0.685
Sn 0.469 0.595 0.967
Sn 0.572 0.058 0.848
Sn 0.814 0.856 0.253
Sn 0.008 0.247 0.756
Sn 0.751 0.430 0.860
Sn 0.801 0.598 0.147
Sn 0.147 0.847 0.915
Sn 0.343 0.251 0.923
Sn 0.059 0.418 0.516
Sn 0.140 0.604 0.298
H 0.157 0.789 0.625
H 0.488 0.792 0.794
H 0.822 0.789 0.462
H 0.154 0.789 0.124
H 0.490 0.794 0.294
H 0.825 0.785 0.956
N 0.413 0.235 0.096
N 0.240 0.882 0.588
N 0.312 0.048 0.348
N 0.747 0.236 0.260
N 0.574 0.883 0.756
N 0.647 0.051 0.516
N 0.075 0.236 0.425
N 0.906 0.882 0.424
N 0.979 0.049 0.684
N 0.407 0.240 0.592
N 0.239 0.880 0.086
N 0.317 0.047 0.848
N 0.744 0.235 0.768
N 0.575 0.885 0.254
N 0.644 0.043 0.014
N 0.079 0.233 0.931
N 0.909 0.878 0.919
N 0.979 0.046 0.182
Mn has 3 or 4 N at 2.04–2.18 Å; Sn has 0 to 4 N at 2.04–2.24 Å; H–N contacts of 1.03 Å.
Volume 17.01 Å³/atom. Energy +5.9 meV/atom.
By those neighbours, the Mn polyhedra share corners with one another and form chains; the Sn polyhedra share corners with one another and form isolated groups and sheets. All the bonds between cations and anions together form isolated groups and sheets.

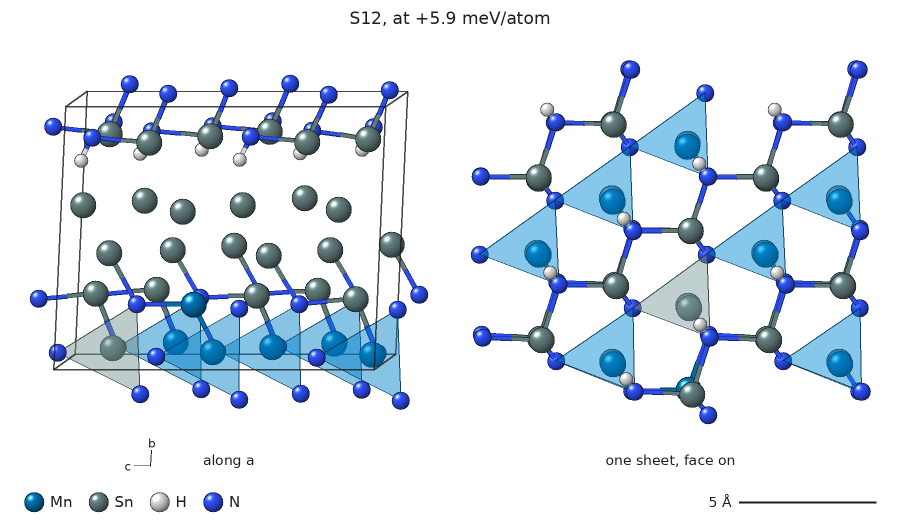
S12, at +5.9 meV/atom, seen along a (left) and as one sheet, face on (right), with its conventional cell outlined. Polyhedra are drawn round Mn and Sn where four to nine neighbours enclose it.

S13, with 54 atoms in the cell that was calculated:
P1; a 4.850, b 13.990, c 14.045, α 93.1, β 99.3, γ 99.4
Mn 0.994 0.696 0.862
Mn 0.015 0.030 0.531
Mn 0.992 0.861 0.696
Mn 0.027 0.199 0.368
Mn 0.018 0.536 0.032
Mn 0.597 0.365 0.369
Sn 0.455 0.015 0.348
Sn 0.632 0.708 0.039
Sn 0.177 0.867 0.062
Sn 0.664 0.886 0.220
Sn 0.449 0.346 0.012
Sn 0.624 0.036 0.705
Sn 0.167 0.219 0.705
Sn 0.669 0.221 0.882
Sn 0.477 0.172 0.175
Sn 0.583 0.876 0.875
Sn 0.168 0.063 0.862
Sn 0.855 0.025 0.025
Sn 0.442 0.512 0.846
Sn 0.637 0.208 0.541
Sn 0.178 0.383 0.541
Sn 0.656 0.384 0.720
Sn 0.439 0.844 0.512
Sn 0.636 0.547 0.214
Sn 0.180 0.712 0.222
Sn 0.649 0.707 0.393
Sn 0.011 0.365 0.201
Sn 0.450 0.682 0.683
Sn 0.158 0.538 0.391
Sn 0.680 0.553 0.555
H 0.054 0.068 0.233
H 0.041 0.397 0.901
H 0.037 0.233 0.069
H 0.042 0.563 0.729
H 0.041 0.896 0.393
H 0.041 0.727 0.565
N 0.333 0.782 0.955
N 0.217 0.113 0.278
N 0.743 0.607 0.943
N 0.362 0.120 0.621
N 0.201 0.443 0.946
N 0.742 0.941 0.605
N 0.329 0.954 0.781
N 0.201 0.280 0.112
N 0.735 0.782 0.783
N 0.369 0.287 0.458
N 0.195 0.609 0.777
N 0.759 0.110 0.443
N 0.365 0.623 0.121
N 0.198 0.941 0.440
N 0.754 0.443 0.112
N 0.348 0.454 0.286
N 0.195 0.775 0.610
N 0.765 0.278 0.277
Mn has 3 or 4 N at 2.05–2.17 Å; Sn has 0 to 4 N at 2.04–2.29 Å; H–N contacts of 1.03 Å.
Volume 17.12 Å³/atom. Energy +5.9 meV/atom.
By those neighbours, the Mn polyhedra share corners with one another and form chains; the Sn polyhedra share corners with one another and form isolated groups and sheets. All the bonds between cations and anions together form isolated groups and sheets.

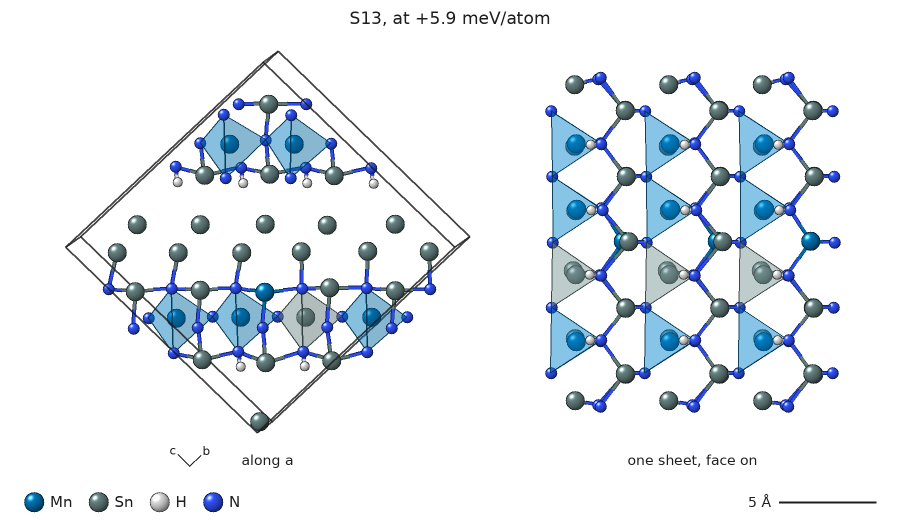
S13, at +5.9 meV/atom, seen along a (left) and as one sheet, face on (right), with its conventional cell outlined. Polyhedra are drawn round Mn and Sn where four to nine neighbours enclose it.

S14, with 27 atoms in the cell that was calculated:
P1; a 4.819, b 9.660, c 10.193, α 89.7, β 89.8, γ 76.0
Mn 0.018 0.052 0.666
Mn 0.012 0.059 0.340
Mn 0.433 0.228 0.175
Sn 0.026 0.056 0.004
Sn 0.588 0.842 0.835
Sn 0.402 0.249 0.835
Sn 0.864 0.423 0.018
Sn 0.370 0.586 0.848
Sn 0.582 0.851 0.503
Sn 0.396 0.241 0.504
Sn 0.862 0.418 0.663
Sn 0.381 0.593 0.495
Sn 0.577 0.845 0.173
Sn 0.858 0.413 0.329
Sn 0.338 0.593 0.172
H 0.001 0.791 0.006
H 0.992 0.782 0.669
H 0.988 0.791 0.334
N 0.685 0.229 0.002
N 0.835 0.881 0.003
N 0.285 0.041 0.838
N 0.678 0.231 0.669
N 0.833 0.875 0.670
N 0.282 0.043 0.504
N 0.666 0.234 0.341
N 0.824 0.882 0.335
N 0.274 0.043 0.168
Mn has 3 or 4 N at 2.05–2.17 Å; Sn has 0 to 4 N at 2.04–2.24 Å; H–N contacts of 1.03 Å.
Volume 17.05 Å³/atom. Energy +6.0 meV/atom.
By those neighbours, the Mn polyhedra share corners with one another and form chains; the Sn polyhedra share corners with one another and form isolated groups and sheets. All the bonds between cations and anions together form isolated groups and sheets.

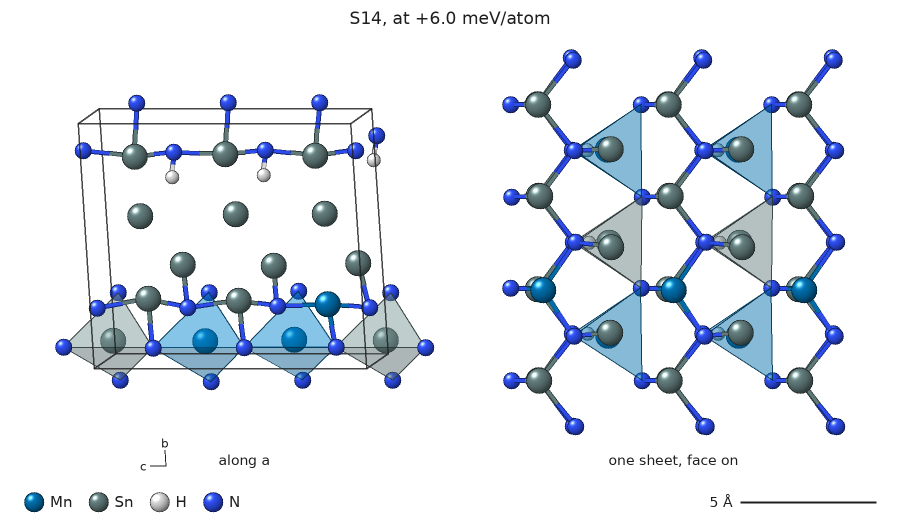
S14, at +6.0 meV/atom, seen along a (left) and as one sheet, face on (right), with its conventional cell outlined. Polyhedra are drawn round Mn and Sn where four to nine neighbours enclose it.

S15, with 54 atoms in the cell that was calculated:
P1; a 6.792, b 8.818, c 16.572, α 93.5, β 100.5, γ 101.4
Mn 0.538 0.268 0.507
Mn 0.204 0.970 0.042
Mn 0.701 0.936 0.507
Mn 0.884 0.637 0.060
Mn 0.507 0.861 0.671
Mn 0.860 0.603 0.507
Sn 0.068 0.859 0.869
Sn 0.819 0.787 0.328
Sn 0.846 0.192 0.694
Sn 0.369 0.600 0.507
Sn 0.961 0.249 0.868
Sn 0.083 0.309 0.135
Sn 0.167 0.138 0.324
Sn 0.681 0.527 0.696
Sn 0.741 0.532 0.872
Sn 0.500 0.460 0.333
Sn 0.027 0.267 0.504
Sn 0.621 0.917 0.848
Sn 0.692 0.963 0.021
Sn 0.346 0.784 0.326
Sn 0.348 0.192 0.692
Sn 0.408 0.204 0.866
Sn 0.584 0.310 0.137
Sn 0.667 0.137 0.328
Sn 0.183 0.533 0.695
Sn 0.186 0.933 0.504
Sn 0.293 0.587 0.869
Sn 0.426 0.659 0.143
Sn 0.002 0.457 0.326
Sn 0.012 0.863 0.694
H 0.951 0.907 0.143
H 0.758 0.257 0.005
H 0.147 0.495 0.017
H 0.521 0.951 0.144
H 0.268 0.259 0.010
H 0.509 0.493 0.020
N 0.937 0.878 0.081
N 0.598 0.292 0.638
N 0.736 0.152 0.462
N 0.430 0.620 0.637
N 0.772 0.207 0.059
N 0.070 0.485 0.466
N 0.775 0.965 0.638
N 0.130 0.526 0.076
N 0.395 0.818 0.467
N 0.465 0.883 0.088
N 0.097 0.297 0.635
N 0.231 0.150 0.464
N 0.930 0.628 0.639
N 0.279 0.211 0.065
N 0.564 0.485 0.466
N 0.253 0.961 0.634
N 0.597 0.526 0.078
N 0.896 0.816 0.461
Mn has 3 or 4 N at 2.05–2.14 Å; Sn has 0 to 4 N at 2.00–2.30 Å; H–N contacts of 1.03 Å.
Volume 17.63 Å³/atom. Energy +6.0 meV/atom.
By those neighbours, the Mn polyhedra share corners with one another and form isolated groups and chains; the Sn polyhedra share corners with one another and form isolated groups and sheets. All the bonds between cations and anions together form isolated groups and sheets.

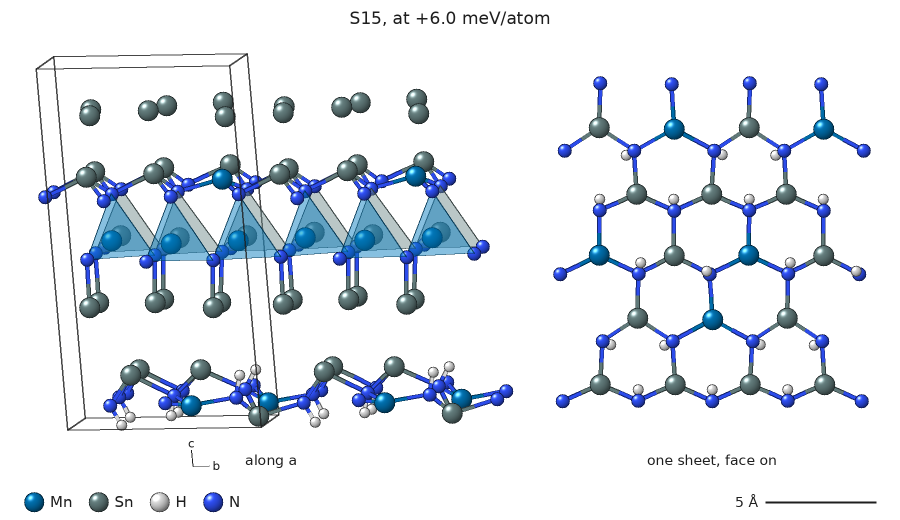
S15, at +6.0 meV/atom, seen along a (left) and as one sheet, face on (right), with its conventional cell outlined. Polyhedra are drawn round Mn and Sn where four to nine neighbours enclose it.

S16, with 27 atoms in the cell that was calculated:
P1; a 5.912, b 8.319, c 10.234, α 114.0, β 90.4, γ 90.0
Mn 0.681 0.681 0.058
Mn 0.528 0.098 0.231
Mn 0.363 0.351 0.054
Sn 0.496 0.920 0.848
Sn 0.174 0.786 0.251
Sn 0.364 0.506 0.415
Sn 0.260 0.895 0.591
Sn 0.032 0.017 0.060
Sn 0.834 0.262 0.850
Sn 0.699 0.857 0.420
Sn 0.622 0.247 0.587
Sn 0.163 0.590 0.846
Sn 0.838 0.454 0.244
Sn 0.063 0.202 0.425
Sn 0.919 0.589 0.597
H 0.581 0.599 0.789
H 0.921 0.932 0.794
H 0.251 0.268 0.784
N 0.185 0.520 0.230
N 0.503 0.684 0.880
N 0.026 0.761 0.046
N 0.514 0.853 0.237
N 0.842 0.019 0.885
N 0.359 0.090 0.045
N 0.862 0.190 0.233
N 0.175 0.352 0.877
N 0.699 0.422 0.044
Mn has 3 or 4 N at 2.06–2.17 Å; Sn has 0 to 4 N at 2.04–2.25 Å; H–N contacts of 1.03 Å.
Volume 17.04 Å³/atom. Energy +6.1 meV/atom.

S17, with 54 atoms in the cell that was calculated:
P1; a 6.782, b 8.810, c 16.603, α 99.1, β 95.6, γ 101.1
Mn 0.638 0.977 0.504
Mn 0.743 0.944 0.045
Mn 0.907 0.609 0.060
Mn 0.127 0.810 0.675
Mn 0.476 0.311 0.508
Mn 0.800 0.646 0.511
Sn 0.716 0.894 0.868
Sn 0.788 0.799 0.328
Sn 0.640 0.817 0.694
Sn 0.965 0.309 0.504
Sn 0.497 0.178 0.864
Sn 0.097 0.293 0.134
Sn 0.136 0.153 0.323
Sn 0.468 0.145 0.691
Sn 0.310 0.643 0.508
Sn 0.830 0.506 0.872
Sn 0.970 0.473 0.327
Sn 0.803 0.486 0.696
Sn 0.128 0.975 0.502
Sn 0.149 0.827 0.850
Sn 0.234 0.929 0.021
Sn 0.315 0.794 0.325
Sn 0.043 0.219 0.865
Sn 0.603 0.298 0.136
Sn 0.636 0.151 0.328
Sn 0.970 0.146 0.691
Sn 0.376 0.560 0.870
Sn 0.433 0.646 0.143
Sn 0.470 0.475 0.334
Sn 0.308 0.484 0.695
H 0.487 0.938 0.145
H 0.304 0.220 0.007
H 0.181 0.463 0.017
H 0.036 0.893 0.144
H 0.801 0.227 0.006
H 0.540 0.465 0.018
N 0.471 0.862 0.089
N 0.676 0.018 0.635
N 0.845 0.850 0.461
N 0.008 0.355 0.635
N 0.305 0.177 0.061
N 0.177 0.186 0.462
N 0.347 0.686 0.638
N 0.153 0.501 0.076
N 0.017 0.522 0.467
N 0.990 0.854 0.082
N 0.173 0.025 0.631
N 0.340 0.851 0.465
N 0.509 0.352 0.639
N 0.805 0.191 0.062
N 0.681 0.187 0.461
N 0.835 0.685 0.641
N 0.615 0.505 0.077
N 0.511 0.521 0.466
Mn has 3 or 4 N at 2.05–2.14 Å; Sn has 0 to 4 N at 2.01–2.28 Å; H–N contacts of 1.03 Å.
Volume 17.64 Å³/atom. Energy +6.4 meV/atom.

S84, with 54 atoms in the cell that was calculated:
P1; a 6.763, b 8.807, c 16.761, α 99.0, β 96.7, γ 101.2
Mn 0.600 0.973 0.505
Mn 0.746 0.939 0.040
Mn 0.443 0.308 0.508
Mn 0.281 0.645 0.509
Mn 0.918 0.595 0.050
Mn 0.124 0.808 0.673
Sn 0.727 0.892 0.865
Sn 0.741 0.794 0.326
Sn 0.623 0.815 0.693
Sn 0.042 0.224 0.864
Sn 0.612 0.298 0.130
Sn 0.598 0.144 0.329
Sn 0.957 0.144 0.691
Sn 0.364 0.553 0.868
Sn 0.435 0.470 0.334
Sn 0.296 0.485 0.693
Sn 0.108 0.974 0.503
Sn 0.158 0.829 0.847
Sn 0.237 0.926 0.017
Sn 0.268 0.800 0.329
Sn 0.934 0.306 0.504
Sn 0.494 0.171 0.863
Sn 0.105 0.272 0.140
Sn 0.102 0.150 0.324
Sn 0.455 0.145 0.691
Sn 0.768 0.640 0.509
Sn 0.815 0.503 0.871
Sn 0.473 0.651 0.145
Sn 0.918 0.467 0.328
Sn 0.792 0.484 0.696
H 0.495 0.938 0.141
H 0.818 0.226 0.005
H 0.530 0.459 0.011
H 0.041 0.876 0.136
H 0.296 0.220 0.006
H 0.121 0.562 0.172
N 0.476 0.860 0.086
N 0.658 0.017 0.635
N 0.816 0.848 0.466
N 0.496 0.351 0.638
N 0.814 0.187 0.060
N 0.647 0.182 0.461
N 0.335 0.684 0.638
N 0.617 0.499 0.067
N 0.482 0.517 0.465
N 0.992 0.843 0.074
N 0.158 0.024 0.631
N 0.307 0.850 0.460
N 0.991 0.353 0.634
N 0.307 0.176 0.059
N 0.142 0.184 0.463
N 0.821 0.684 0.637
N 0.155 0.516 0.115
N 0.980 0.518 0.466
Mn has 3 or 4 N at 2.04–2.14 Å; Sn has 0 to 4 N at 2.01–2.31 Å; H–N contacts of 1.03–1.04 Å.
Volume 17.70 Å³/atom. Energy +12.2 meV/atom.
By those neighbours, the Mn polyhedra share corners with one another and form isolated groups and chains; the Sn polyhedra share corners with one another and form isolated groups and sheets. All the bonds between cations and anions together form isolated groups and sheets.

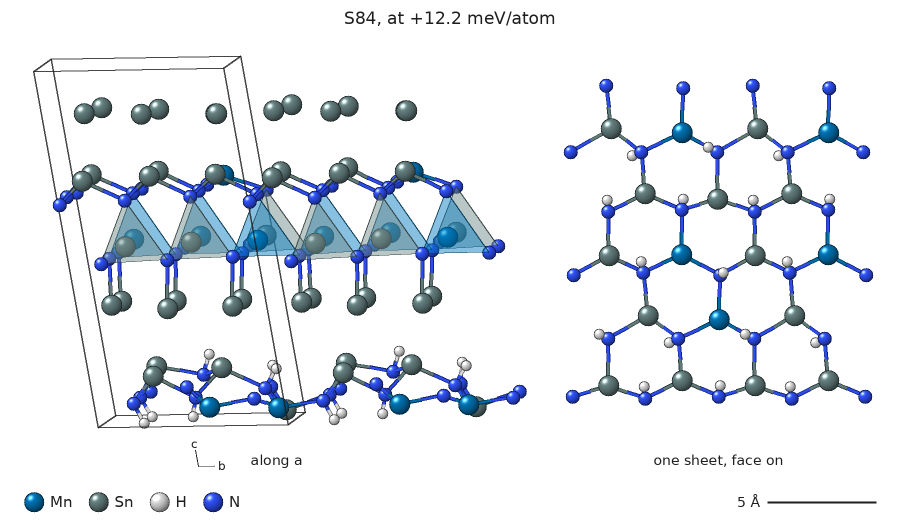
S84, at +12.2 meV/atom, seen along a (left) and as one sheet, face on (right), with its conventional cell outlined. Polyhedra are drawn round Mn and Sn where four to nine neighbours enclose it.

S89, with 54 atoms in the cell that was calculated:
P1; a 6.765, b 8.813, c 16.701, α 99.0, β 96.1, γ 101.1
Mn 0.766 0.959 0.050
Mn 0.950 0.314 0.507
Mn 0.278 0.636 0.513
Mn 0.928 0.617 0.068
Mn 0.121 0.806 0.673
Mn 0.443 0.311 0.509
Sn 0.608 0.982 0.506
Sn 0.664 0.846 0.869
Sn 0.737 0.794 0.321
Sn 0.622 0.812 0.696
Sn 0.540 0.217 0.869
Sn 0.122 0.301 0.141
Sn 0.109 0.146 0.329
Sn 0.455 0.149 0.695
Sn 0.885 0.561 0.872
Sn 0.943 0.475 0.333
Sn 0.792 0.482 0.696
Sn 0.115 0.983 0.506
Sn 0.199 0.885 0.848
Sn 0.245 0.938 0.019
Sn 0.279 0.800 0.328
Sn 0.003 0.186 0.867
Sn 0.623 0.304 0.143
Sn 0.610 0.147 0.332
Sn 0.958 0.148 0.694
Sn 0.774 0.634 0.510
Sn 0.336 0.516 0.868
Sn 0.458 0.666 0.144
Sn 0.436 0.470 0.335
Sn 0.290 0.482 0.694
H 0.463 0.743 0.003
H 0.327 0.228 0.012
H 0.201 0.471 0.026
H 0.067 0.905 0.146
H 0.820 0.239 0.014
H 0.561 0.472 0.026
N 0.657 0.017 0.636
N 0.478 0.825 0.056
N 0.820 0.851 0.470
N 0.992 0.353 0.639
N 0.327 0.183 0.066
N 0.151 0.184 0.462
N 0.335 0.682 0.641
N 0.175 0.509 0.085
N 0.985 0.524 0.465
N 0.013 0.862 0.085
N 0.161 0.025 0.635
N 0.318 0.850 0.467
N 0.496 0.352 0.640
N 0.827 0.202 0.069
N 0.655 0.186 0.465
N 0.820 0.683 0.638
N 0.636 0.512 0.085
N 0.487 0.520 0.466
Mn has 3 or 4 N at 2.04–2.14 Å; Sn has 0 to 6 H/N at 2.01–3.97 Å (uncounted ones from 2.47); H–N contacts of 1.03 Å.
Volume 17.70 Å³/atom. Energy +12.4 meV/atom.
By those neighbours, the Mn polyhedra share corners with one another and form isolated groups and chains; the Sn polyhedra share corners and faces with one another and form isolated groups and sheets. All the bonds between cations and anions together form isolated groups and sheets.

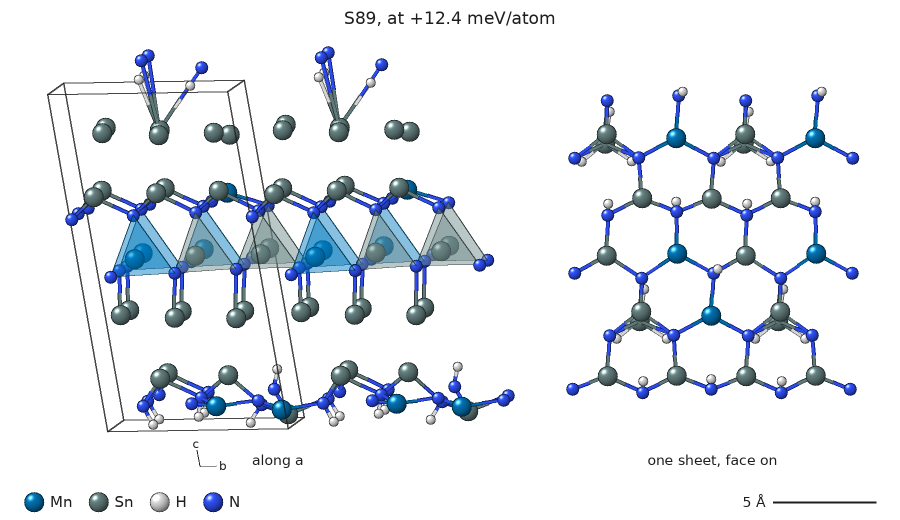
S89, at +12.4 meV/atom, seen along a (left) and as one sheet, face on (right), with its conventional cell outlined. Polyhedra are drawn round Mn and Sn where four to nine neighbours enclose it.

S1685, with 18 atoms in the cell that was calculated:
P1; a 3.316, b 5.722, c 19.362, α 82.0, β 85.2, γ 90.0
Mn 0.765 0.420 0.499
Mn 0.264 0.920 0.499
Sn 0.133 0.463 0.760
Sn 0.417 0.398 0.173
Sn 0.334 0.653 0.356
Sn 0.200 0.190 0.628
Sn 0.636 0.965 0.762
Sn 0.917 0.898 0.174
Sn 0.834 0.153 0.356
Sn 0.702 0.693 0.627
H 0.971 0.621 0.064
H 0.470 0.110 0.064
N 0.523 0.411 0.950
N 0.945 0.591 0.118
N 0.280 0.600 0.468
N 0.520 0.600 0.954
N 0.444 0.089 0.118
N 0.779 0.100 0.468
Mn has 3 N at 2.00 Å; Sn has 0 to 3 N at 2.14–2.19 Å; H–N contacts of 1.02 Å; N–N contacts of 1.10 Å.
Volume 20.14 Å³/atom. Energy +61.5 meV/atom.
By those neighbours, the Mn polyhedra share corners with one another and form sheets; the Sn polyhedra share corners with one another and form isolated groups and sheets. All the bonds between cations and anions together form isolated groups and sheets.

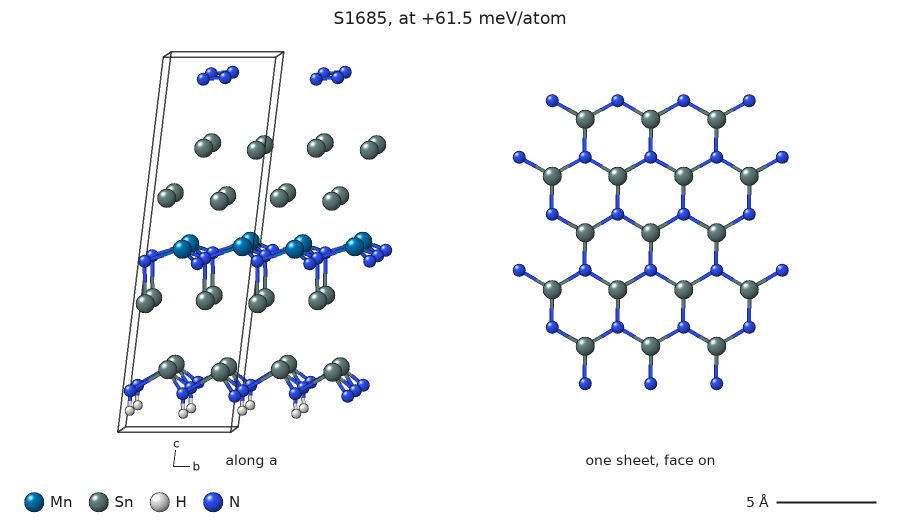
S1685, at +61.5 meV/atom, seen along a (left) and as one sheet, face on (right), with its conventional cell outlined.

S1686, with 18 atoms in the cell that was calculated:
P1; a 3.315, b 5.723, c 19.178, α 84.6, β 89.6, γ 90.0
Mn 0.295 0.449 0.497
Mn 0.795 0.950 0.498
Sn 0.784 0.536 0.760
Sn 0.808 0.055 0.172
Sn 0.801 0.661 0.354
Sn 0.788 0.243 0.626
Sn 0.286 0.034 0.759
Sn 0.308 0.555 0.173
Sn 0.301 0.161 0.354
Sn 0.290 0.741 0.626
H 0.312 0.263 0.063
H 0.812 0.751 0.063
N 0.809 0.035 0.949
N 0.310 0.240 0.116
N 0.796 0.626 0.467
N 0.817 0.225 0.952
N 0.811 0.738 0.116
N 0.296 0.126 0.467
Mn has 3 N at 2.00 Å; Sn has 0 to 3 N at 2.14–2.19 Å; H–N contacts of 1.02 Å; N–N contacts of 1.10 Å.
Volume 20.12 Å³/atom. Energy +61.5 meV/atom.
By those neighbours, the Mn polyhedra share corners with one another and form sheets; the Sn polyhedra share corners with one another and form isolated groups and sheets. All the bonds between cations and anions together form isolated groups and sheets.

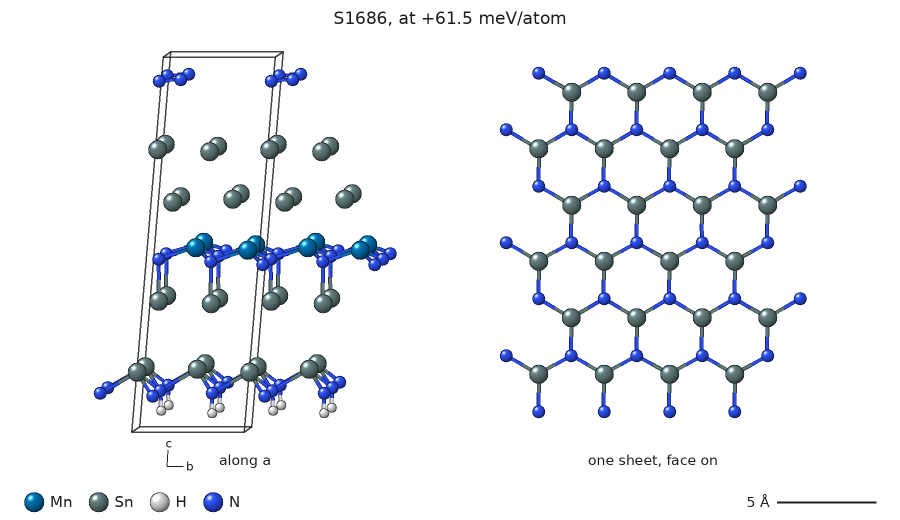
S1686, at +61.5 meV/atom, seen along a (left) and as one sheet, face on (right), with its conventional cell outlined.

S2103, with 27 atoms in the cell that was calculated:
P1; a 3.180, b 12.542, c 15.176, α 70.8, β 89.8, γ 83.2
Mn 0.903 0.914 0.326
Mn 0.952 0.819 0.634
Mn 0.498 0.763 0.999
Sn 0.473 0.775 0.188
Sn 0.167 0.422 0.248
Sn 0.048 0.598 0.331
Sn 0.243 0.255 0.436
Sn 0.357 0.018 0.439
Sn 0.107 0.450 0.526
Sn 0.088 0.715 0.482
Sn 0.040 0.564 0.677
Sn 0.927 0.918 0.805
Sn 0.167 0.463 0.896
Sn 0.534 0.695 0.817
Sn 0.095 0.559 0.048
H 0.375 0.983 0.183
H 0.373 0.987 0.615
H 0.915 0.937 0.975
N 0.340 0.094 0.012
N 0.772 0.231 0.116
N 0.406 0.912 0.241
N 0.789 0.170 0.187
N 0.715 0.216 0.710
N 0.402 0.926 0.584
N 0.716 0.262 0.760
N 0.291 0.131 0.936
N 0.949 0.867 0.954
Mn has 2 N at 2.02–2.05 Å; Sn has 0 or 1 N at 2.12–2.13 Å; H–N contacts of 1.02 Å; N–N contacts of 1.10 Å.
Volume 21.00 Å³/atom. Energy +71.5 meV/atom.
By those neighbours, the Mn polyhedra share corners with one another and form chains; no two Sn share an anion. All the bonds between cations and anions together form isolated groups and chains.

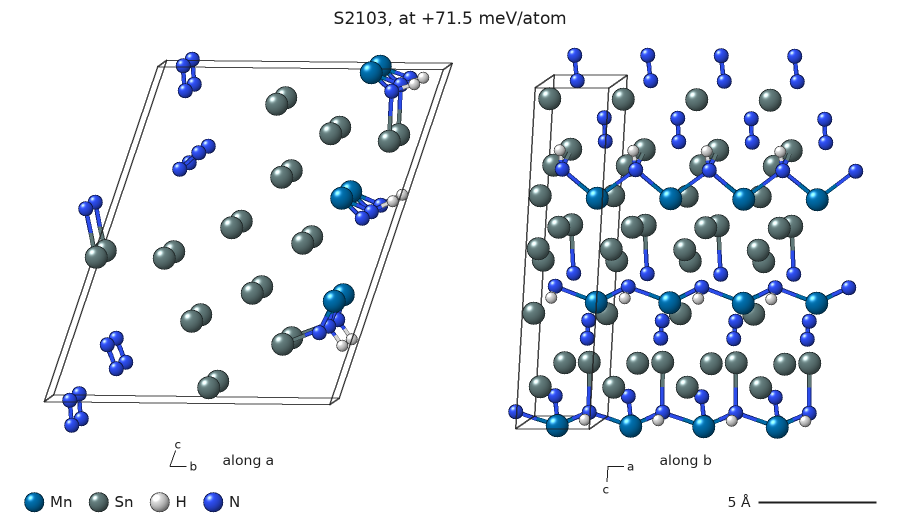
S2103, at +71.5 meV/atom, seen along a (left) and along b (right), with its conventional cell outlined.

The lowest state's formation energy from the elements is 0.022 eV per atom. It lies at +138.7 meV/atom against the lowest mixture of the competing phases that were tried. At 0 K in this potential, MnSn4HN3 is unstable against decomposition into MnN, H3N, Sn and N2. In this potential, at 100 and 200 K MnSn4HN3 is unstable, and would split into H3N, MnN, Sn and N2 gas; at 300 K it is unstable, and would split into MnN, Sn, H3N gas and N2 gas; at 450 K it is unstable, and would split into MnN, Sn, H2 gas and N2 gas; at 600 K it is unstable, and would split into Mn3SnN, Sn, H2 gas and N2 gas; at 750 and 900 K it is unstable, and would split into MnSn2, Sn, H2 gas and N2 gas.
